# Carrier masses and polarons: Ba12Zr2Ti2Si3Ge3Pb2O36, polymorph F1

The bands are VASP's, in r²SCAN, with a Hubbard U where the polymorph has one.

The nominal charges in Ba12Zr2Ti2Si3Ge3Pb2O36 are Ba +2, Zr +4, Ti +4, Si +4, Ge +4, Pb +4 and O -2.

## Carrier masses and polarons of Ba12Zr2Ti2Si3Ge3Pb2O36 (F1)

The values are those of state F1-1, which stands for the polymorph.

### The bands

The cell, in Å, is the one relaxed in r²SCAN+rVV10, with 60 atoms. Tensors below are in its Cartesian frame, directions in square brackets are the nearest short multiples of its vectors, within 8°, and k-points are fractions of its reciprocal vectors.

```
   10.0231    -0.0142     0.0021
    3.2452     9.6208    -0.0032
    1.6236     4.7528     8.9498
```

The density was found in r²SCAN without spin–orbit coupling, in VASP, with plane waves to 500 eV on a 3×3×3 mesh. rVV10, which serves the forces, is left out.

VASP printed these iterations, with the energy, its change and the residuals:

```
       N       E                     dE             d eps       ncg     rms          rms(c)
DAV:   1    -0.982313139873E+03   -0.98231E+03   -0.17634E+01 13848   0.177E+01    0.609E+00
DAV:   2    -0.981888957197E+03    0.42418E+00   -0.20422E+00 15176   0.104E+01    0.356E+00
DAV:   3    -0.981811405893E+03    0.77551E-01   -0.32728E-01 15312   0.414E+00    0.225E+00
DAV:   4    -0.981803226868E+03    0.81790E-02   -0.14493E-01 14488   0.139E+00    0.740E-01
DAV:   5    -0.981801777887E+03    0.14490E-02   -0.39565E-02 15104   0.922E-01    0.281E-01
DAV:   6    -0.981801290279E+03    0.48761E-03   -0.31110E-03 14112   0.315E-01    0.115E-01
DAV:   7    -0.981801266784E+03    0.23495E-04   -0.33079E-04  7400   0.131E-01    0.621E-02
DAV:   8    -0.981801315784E+03   -0.49000E-04   -0.40936E-04  7760   0.112E-01    0.226E-02
DAV:   9    -0.981801335183E+03   -0.19400E-04   -0.11890E-04  6496   0.100E-01    0.110E-02
DAV:  10    -0.981801335808E+03   -0.62433E-06   -0.67246E-05  6496   0.651E-02
   1 F= -.98180134E+03 E0= -.98180134E+03  d E =-.251185-106
```

Transport needs the bands' slopes within a few kT of each edge, which a uniform mesh smooths over where a valley is narrow. So the levels were found on a 4×6×6 mesh. No band bends sharply enough near an edge to need a finer spacing there. The mesh has 76 distinct k-points. 35 valence and 2 conduction bands come within 1.2 eV of the edges, and BoltzTraP2 fitted each by a Fourier series that reaches 99 Å in real space. The density, the levels and the fit took 11280 s on 16 CPUs (Intel Xeon).

These are the levels in eV that VASP returned at those k-points, beginning with the nearest to either edge. V1 is the highest valence level and C1 the lowest conduction level.

| k | V3 | V2 | V1 | C1 | C2 |
| --- | --- | --- | --- | --- | --- |
| (0, 0, 0) | 4.1995 | 4.2252 | 4.3135 | 7.0161 | 7.2438 |
| (0, 0, 0.5) | 4.1702 | 4.2081 | 4.3259 | 7.0617 | 7.2443 |
| (0.25, 0.333, −0.333) | 4.1577 | 4.2103 | 4.3251 | 7.1179 | 7.1742 |
| (0.5, 0.5, 0.167) | 4.1606 | 4.2102 | 4.3228 | 7.1122 | 7.1508 |
| (0.5, 0.5, 0.333) | 4.1679 | 4.2066 | 4.3219 | 7.1096 | 7.1567 |
| (0.5, 0.5, 0) | 4.1335 | 4.2206 | 4.3207 | 7.1132 | 7.1489 |
| (0.25, 0.333, −0.167) | 4.1516 | 4.2196 | 4.3204 | 7.1134 | 7.1707 |
| (0.25, 0.167, −0.333) | 4.1555 | 4.2022 | 4.3192 | 7.0846 | 7.1899 |
| (0.5, 0.5, 0.5) | 4.1424 | 4.2186 | 4.3183 | 7.1080 | 7.1605 |
| (0.25, 0.167, 0.5) | 4.1410 | 4.2031 | 4.3177 | 7.0859 | 7.1904 |
| (0.25, 0.333, 0.5) | 4.1447 | 4.2203 | 4.3166 | 7.1147 | 7.1736 |
| (0.25, 0.333, 0.167) | 4.1419 | 4.2140 | 4.3156 | 7.1007 | 7.1636 |
| (0.25, 0.333, 0) | 4.1459 | 4.2220 | 4.3155 | 7.1046 | 7.1656 |
| (0, 0, 0.333) | 4.1835 | 4.2175 | 4.3152 | 7.0525 | 7.2442 |
| (0, 0, 0.167) | 4.1990 | 4.2303 | 4.3052 | 7.0297 | 7.2440 |
| (0.25, 0.333, 0.333) | 4.1355 | 4.2216 | 4.3110 | 7.1064 | 7.1681 |
| (0, 0.167, −0.333) | 4.1687 | 4.2158 | 4.3099 | 7.0706 | 7.2361 |
| (0.5, 0.333, −0.333) | 4.1754 | 4.2030 | 4.3093 | 7.1024 | 7.1519 |
| (0, 0.167, 0.5) | 4.1580 | 4.2195 | 4.3084 | 7.0714 | 7.2362 |
| (0.25, 0.167, −0.167) | 4.1661 | 4.2116 | 4.3069 | 7.0738 | 7.1900 |
| (0.25, 0.167, 0) | 4.1646 | 4.2038 | 4.3046 | 7.0616 | 7.1905 |
| (0.5, 0.333, −0.167) | 4.1511 | 4.2099 | 4.3040 | 7.1069 | 7.1468 |
| (0.25, 0.167, 0.333) | 4.1530 | 4.2143 | 4.3029 | 7.0766 | 7.1910 |
| (0.25, 0.167, 0.167) | 4.1617 | 4.2054 | 4.3027 | 7.0631 | 7.1909 |
| (0.5, 0.333, 0.5) | 4.1573 | 4.2056 | 4.3023 | 7.1034 | 7.1551 |
| (0, 0.167, 0) | 4.1837 | 4.2264 | 4.2990 | 7.0425 | 7.2314 |
| (0, 0.167, 0.167) | 4.1807 | 4.2270 | 4.2961 | 7.0436 | 7.2312 |
| (0, 0.167, −0.167) | 4.1791 | 4.2286 | 4.2981 | 7.0576 | 7.2340 |
| (0.5, 0.333, 0) | 4.1307 | 4.1997 | 4.2972 | 7.1127 | 7.1430 |
| (0.25, 0.5, −0.167) | 4.1393 | 4.2139 | 4.2960 | 7.1333 | 7.1626 |
| (0.5, 0.333, 0.167) | 4.1495 | 4.1789 | 4.2958 | 7.1137 | 7.1449 |
| (0.25, 0, 0) | 4.1645 | 4.1956 | 4.2641 | 7.0487 | 7.2026 |
| (0.5, 0.333, 0.333) | 4.1300 | 4.1998 | 4.2950 | 7.1089 | 7.1518 |
| (0, 0.167, 0.333) | 4.1681 | 4.2322 | 4.2934 | 7.0595 | 7.2337 |
| (0.25, 0.5, 0) | 4.1350 | 4.2244 | 4.2933 | 7.1264 | 7.1591 |
| (0.25, 0.5, 0.167) | 4.1427 | 4.2248 | 4.2924 | 7.1185 | 7.1580 |
| (0.25, 0.5, −0.333) | 4.1405 | 4.2153 | 4.2924 | 7.1298 | 7.1686 |
| (0.25, 0, −0.167) | 4.1608 | 4.2067 | 4.2638 | 7.0538 | 7.2019 |
| (0.25, 0, 0.167) | 4.1618 | 4.2095 | 4.2603 | 7.0541 | 7.2028 |
| (0.25, 0.5, 0.333) | 4.1447 | 4.2238 | 4.2885 | 7.1152 | 7.1637 |
| (0.25, 0, 0.5) | 4.1369 | 4.2096 | 4.2863 | 7.0646 | 7.2013 |
| (0.25, 0.5, 0.5) | 4.1370 | 4.2240 | 4.2855 | 7.1200 | 7.1705 |
| (0.25, 0, −0.333) | 4.1505 | 4.2116 | 4.2773 | 7.0616 | 7.2014 |
| (0.25, 0, 0.333) | 4.1448 | 4.2130 | 4.2738 | 7.0621 | 7.2021 |
| (0.25, −0.167, 0.333) | 4.1475 | 4.2088 | 4.2448 | 7.0628 | 7.2048 |
| (0.25, −0.167, 0.5) | 4.1494 | 4.2087 | 4.2442 | 7.0628 | 7.2053 |
| (0.25, −0.167, 0.167) | 4.1464 | 4.2001 | 4.2355 | 7.0657 | 7.2026 |
| (0.25, −0.167, −0.333) | 4.1582 | 4.2001 | 4.2308 | 7.0660 | 7.2033 |
| (0, 0.333, −0.333) | 4.1539 | 4.2165 | 4.2780 | 7.1027 | 7.2112 |
| (0, 0.333, −0.167) | 4.1530 | 4.2226 | 4.2777 | 7.1010 | 7.2076 |
| (0.25, −0.167, 0) | 4.1480 | 4.1917 | 4.2228 | 7.0679 | 7.2000 |
| (0.25, −0.167, −0.167) | 4.1589 | 4.1930 | 4.2166 | 7.0682 | 7.2002 |
| (0, 0.333, 0) | 4.1447 | 4.2293 | 4.2712 | 7.0980 | 7.2006 |
| (0, 0.333, 0.5) | 4.1558 | 4.2249 | 4.2670 | 7.1014 | 7.2097 |
| (0, 0.5, 0) | 4.1339 | 4.2156 | 4.2634 | 7.1388 | 7.1711 |
| (0, 0.333, 0.167) | 4.1567 | 4.2267 | 4.2632 | 7.0969 | 7.1971 |
| (0.25, −0.333, 0.333) | 4.1530 | 4.2191 | 4.2464 | 7.0822 | 7.1930 |
| (0.25, −0.333, 0.5) | 4.1638 | 4.2089 | 4.2421 | 7.0863 | 7.1942 |
| (0, 0.5, 0.167) | 4.1513 | 4.2090 | 4.2577 | 7.1392 | 7.1708 |
| (0, 0.333, 0.333) | 4.1617 | 4.2286 | 4.2575 | 7.0985 | 7.2026 |
| (0.5, 0.167, −0.333) | 4.1701 | 4.1889 | 4.2574 | 7.0989 | 7.1375 |
| (0.25, −0.333, 0.167) | 4.1476 | 4.2083 | 4.2536 | 7.0878 | 7.1897 |
| (0.5, 0.167, 0.5) | 4.1719 | 4.1852 | 4.2562 | 7.0979 | 7.1401 |
| (0.25, −0.333, 0) | 4.1306 | 4.1945 | 4.2527 | 7.0983 | 7.1859 |
| (0.25, −0.333, −0.333) | 4.1490 | 4.1957 | 4.2416 | 7.0968 | 7.1903 |
| (0.25, −0.333, −0.167) | 4.1346 | 4.1855 | 4.2476 | 7.1033 | 7.1851 |
| (0, 0.5, 0.333) | 4.1792 | 4.1993 | 4.2474 | 7.1351 | 7.1766 |
| (0.5, 0, 0.5) | 4.1761 | 4.1820 | 4.2150 | 7.0989 | 7.1289 |
| (0.5, 0.167, −0.167) | 4.1472 | 4.1797 | 4.2451 | 7.1045 | 7.1357 |
| (0.5, 0, 0.333) | 4.1651 | 4.1759 | 4.2054 | 7.1005 | 7.1306 |
| (0, 0.5, 0.5) | 4.1830 | 4.2024 | 4.2439 | 7.1315 | 7.1815 |
| (0.5, 0.167, 0.333) | 4.1438 | 4.1797 | 4.2420 | 7.1024 | 7.1409 |
| (0.5, 0, 0.167) | 4.1433 | 4.1603 | 4.1850 | 7.1031 | 7.1336 |
| (0.5, 0, 0) | 4.1295 | 4.1533 | 4.1757 | 7.1041 | 7.1349 |
| (0.5, 0.167, 0.167) | 4.1306 | 4.1571 | 4.2351 | 7.1070 | 7.1387 |
| (0.5, 0.167, 0) | 4.1323 | 4.1544 | 4.2365 | 7.1081 | 7.1361 |

BoltzTraP2 returned 4.3283 eV for the valence band's top and 7.0161 eV for the conduction band's bottom. Their difference is a gap of 2.688 eV, against 2.688 eV in the run that relaxed the cell, which had rVV10 and other settings. A semilocal gap is too narrow, and a hybrid functional widens it by mixing in exact exchange. In separate runs in our DFT code, the dielectric-dependent hybrid of r²SCAN made this state's gap 2.073 eV wider than r²SCAN did, so for transport the two sides were moved that much further apart. That matters only for carriers that heat excites across it, and leaves the masses as they are.

A series can swing between its points, so 40 further k-points beside the edges were calculated and kept out of the fit:

| k | V1 calculated | V1 fitted | C1 calculated | C1 fitted |
| --- | --- | --- | --- | --- |
| (0.007, −0.012, −0.007) | 4.3133 | 4.3133 | 7.0163 | 7.0163 |
| (−0.039, −0.009, 0.019) | 4.3124 | 4.3125 | 7.0172 | 7.0171 |
| (−0.024, 0.032, −0.047) | 4.3098 | 4.3098 | 7.0197 | 7.0195 |
| (−0.102, 0.059, 0.038) | 4.2950 | 4.2950 | 7.0270 | 7.0246 |
| (0.007, −0.012, 0.159) | 4.3052 | 4.3051 | 7.0296 | 7.0296 |
| (−0.039, −0.009, 0.185) | 4.3045 | 4.3050 | 7.0336 | 7.0332 |
| (−0.024, 0.032, 0.12) | 4.3067 | 4.3071 | 7.0234 | 7.0230 |
| (−0.102, 0.059, 0.205) | 4.2887 | 4.2903 | 7.0383 | 7.0355 |
| (0.007, −0.012, 0.493) | 4.3257 | 4.3257 | 7.0617 | 7.0617 |
| (−0.039, −0.009, −0.481) | 4.3249 | 4.3251 | 7.0616 | 7.0615 |
| (−0.024, 0.032, 0.453) | 4.3222 | 4.3225 | 7.0605 | 7.0602 |
| (−0.102, 0.059, −0.462) | 4.3098 | 4.3107 | 7.0604 | 7.0580 |
| (0.007, 0.155, −0.007) | 4.3020 | 4.3022 | 7.0394 | 7.0397 |
| (−0.039, 0.158, 0.019) | 4.2920 | 4.2912 | 7.0412 | 7.0396 |
| (−0.024, 0.199, −0.047) | 4.2870 | 4.2867 | 7.0559 | 7.0544 |
| (−0.102, 0.226, 0.038) | 4.2586 | 4.2581 | 7.0655 | 7.0615 |
| (0.007, 0.155, 0.159) | 4.2994 | 4.2998 | 7.0403 | 7.0406 |
| (−0.039, 0.158, 0.185) | 4.2873 | 4.2869 | 7.0447 | 7.0430 |
| (−0.024, 0.199, 0.12) | 4.2871 | 4.2853 | 7.0511 | 7.0500 |
| (−0.102, 0.226, 0.205) | 4.2524 | 4.2516 | 7.0664 | 7.0627 |
| (0.257, −0.012, −0.007) | 4.2576 | 4.2568 | 7.0508 | 7.0513 |
| (0.211, −0.009, 0.019) | 4.2750 | 4.2758 | 7.0408 | 7.0392 |
| (0.226, 0.032, −0.047) | 4.2809 | 4.2821 | 7.0439 | 7.0428 |
| (0.148, 0.059, 0.038) | 4.3051 | 4.3064 | 7.0293 | 7.0284 |
| (0.257, 0.322, −0.341) | 4.3264 | 4.3265 | 7.1160 | 7.1156 |
| (0.211, 0.325, −0.315) | 4.3226 | 4.3222 | 7.1144 | 7.1168 |
| (0.226, 0.365, −0.38) | 4.3170 | 4.3166 | 7.1226 | 7.1233 |
| (0.148, 0.392, −0.295) | 4.3010 | 4.2996 | 7.1260 | 7.1281 |
| (0.257, 0.322, −0.174) | 4.3215 | 4.3215 | 7.1113 | 7.1110 |
| (0.211, 0.325, −0.148) | 4.3167 | 4.3163 | 7.1082 | 7.1105 |
| (0.226, 0.365, −0.214) | 4.3179 | 4.3175 | 7.1215 | 7.1225 |
| (0.148, 0.392, −0.129) | 4.2984 | 4.2976 | 7.1229 | 7.1246 |
| (−0.493, 0.488, 0.159) | 4.3221 | 4.3220 | 7.1129 | 7.1130 |
| (0.461, 0.491, 0.185) | 4.3225 | 4.3224 | 7.1111 | 7.1109 |
| (0.476, −0.468, 0.12) | 4.3206 | 4.3206 | 7.1106 | 7.1116 |
| (0.398, −0.441, 0.205) | 4.3102 | 4.3092 | 7.1029 | 7.1079 |
| (−0.493, 0.488, 0.326) | 4.3212 | 4.3212 | 7.1103 | 7.1104 |
| (0.461, 0.491, 0.352) | 4.3206 | 4.3206 | 7.1086 | 7.1085 |
| (0.476, −0.468, 0.286) | 4.3225 | 4.3225 | 7.1075 | 7.1084 |
| (0.398, −0.441, 0.371) | 4.3085 | 4.3072 | 7.1010 | 7.1053 |

Over all the bands, weighted by how near each level is to its edge, the root mean square miss is 1.6 meV. The series overshoots the calculated edges by 2 meV at most.

### Valleys and band edges

A valley is a minimum of a band's distance from the gap. Minima with a barrier of under 15 meV between them count as one valley, which is placed at a point of symmetry if it holds one, and its depth is that of its lowest point. These lie within 0.3 eV of their edge. Copies are those that symmetry makes, less any that are joined in that way, and more copies or bands hold more carriers at the same energy.

| Carriers | k | Depth (eV) | Copies | Bands |
| --- | --- | --- | --- | --- |
| holes | (0, 0, 0.5) | 0.000 | 1 | 1 |
| holes | (0, 0, 0) | 0.093 | 1 | 1 |
| holes | (0, 0, 0) | 0.128 | 1 | 1 |
| holes | (0, 0.5, 0.5) | 0.145 | 1 | 1 |
| holes | (0, 0, 0) | 0.186 | 1 | 1 |
| holes | (0.5, 0, 0.5) | 0.218 | 1 | 1 |
| holes | (0.229, −0.271, 0.292) | 0.245 | 2 | 1 |
| holes | (0.5, 0, 0) | 0.287 | 1 | 1 |
| electrons | (0, 0, 0) | 0.000 | 1 | 1 |
| electrons | (0.5, 0, 0.5) | 0.113 | 1 | 1 |

The highest valence band is 0.15 eV wide among the calculated points, and the lowest conduction band 0.12 eV.

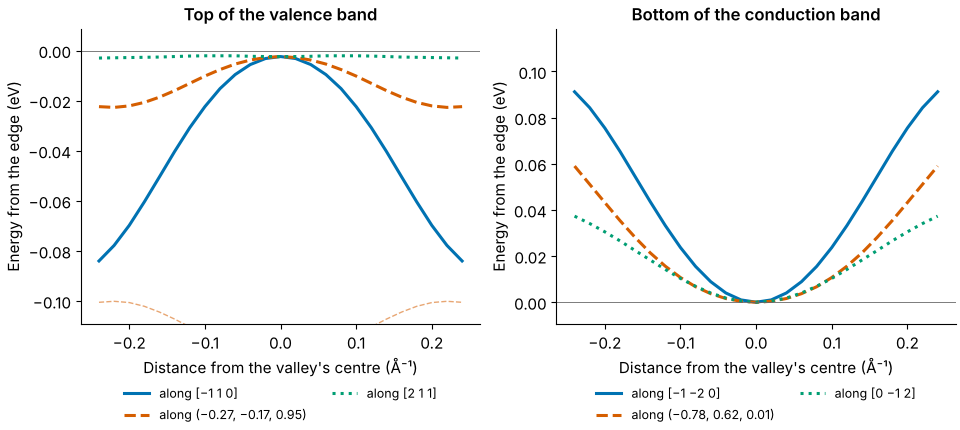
The interpolated bands of Ba12Zr2Ti2Si3Ge3Pb2O36 (F1) near each edge, in r²SCAN, along the three principal axes of that side's conductivity. Thick lines are the band at the edge, and thin ones any of the next three that come into view. The two panels have their own scales.

The band at the holes' edge, in eV from that edge, through k = (0, 0, 0.5):

| Distance (Å⁻¹) | Along [−1 1 0] | Along (−0.27, −0.17, 0.95) | Along [2 1 1] |
| --- | --- | --- | --- |
| −0.24 | −0.0840 | −0.0224 | −0.0030 |
| −0.22 | −0.0778 | −0.0227 | −0.0029 |
| −0.20 | −0.0698 | −0.0221 | −0.0028 |
| −0.18 | −0.0604 | −0.0207 | −0.0027 |
| −0.16 | −0.0504 | −0.0186 | −0.0026 |
| −0.14 | −0.0403 | −0.0160 | −0.0024 |
| −0.12 | −0.0308 | −0.0131 | −0.0022 |
| −0.10 | −0.0224 | −0.0102 | −0.0021 |
| −0.08 | −0.0152 | −0.0076 | −0.0021 |
| −0.06 | −0.0096 | −0.0054 | −0.0021 |
| −0.04 | −0.0056 | −0.0038 | −0.0023 |
| −0.02 | −0.0032 | −0.0028 | −0.0024 |
| 0.00 | −0.0024 | −0.0024 | −0.0024 |
| 0.02 | −0.0032 | −0.0028 | −0.0024 |
| 0.04 | −0.0056 | −0.0038 | −0.0023 |
| 0.06 | −0.0096 | −0.0054 | −0.0021 |
| 0.08 | −0.0152 | −0.0076 | −0.0021 |
| 0.10 | −0.0224 | −0.0102 | −0.0021 |
| 0.12 | −0.0308 | −0.0131 | −0.0022 |
| 0.14 | −0.0403 | −0.0160 | −0.0024 |
| 0.16 | −0.0504 | −0.0186 | −0.0026 |
| 0.18 | −0.0604 | −0.0207 | −0.0027 |
| 0.20 | −0.0698 | −0.0221 | −0.0028 |
| 0.22 | −0.0778 | −0.0227 | −0.0029 |
| 0.24 | −0.0840 | −0.0224 | −0.0030 |

Its rise is its mean move away from the gap at ±0.04 Å⁻¹, and a parabola has m/mₑ = 3.81 eV Å² × k² over that rise. These masses are the fitted series' at this one point, and the next section's average over all the warm carriers. A rise that is smaller than the fit's miss of 1.6 meV gives only a rough one.

| Along | Rise (meV) | Mass (mₑ) |
| --- | --- | --- |
| [−1 1 0] | 3.20 | 1.9 |
| (−0.27, −0.17, 0.95) | 1.40 | 4.4 |
| [2 1 1] | −0.10 | flat |

The band at the electrons' edge, in eV from that edge, through k = (0, 0, 0):

| Distance (Å⁻¹) | Along [−1 −2 0] | Along (−0.78, 0.62, 0.01) | Along [0 −1 2] |
| --- | --- | --- | --- |
| −0.24 | 0.0912 | 0.0590 | 0.0373 |
| −0.22 | 0.0843 | 0.0511 | 0.0341 |
| −0.20 | 0.0755 | 0.0432 | 0.0305 |
| −0.18 | 0.0654 | 0.0354 | 0.0266 |
| −0.16 | 0.0545 | 0.0281 | 0.0224 |
| −0.14 | 0.0436 | 0.0214 | 0.0183 |
| −0.12 | 0.0332 | 0.0156 | 0.0142 |
| −0.10 | 0.0237 | 0.0107 | 0.0103 |
| −0.08 | 0.0155 | 0.0067 | 0.0069 |
| −0.06 | 0.0089 | 0.0037 | 0.0040 |
| −0.04 | 0.0040 | 0.0016 | 0.0018 |
| −0.02 | 0.0010 | 0.0004 | 0.0005 |
| 0.00 | 0.0000 | 0.0000 | 0.0000 |
| 0.02 | 0.0010 | 0.0004 | 0.0005 |
| 0.04 | 0.0040 | 0.0016 | 0.0018 |
| 0.06 | 0.0089 | 0.0037 | 0.0040 |
| 0.08 | 0.0155 | 0.0067 | 0.0069 |
| 0.10 | 0.0237 | 0.0107 | 0.0103 |
| 0.12 | 0.0332 | 0.0156 | 0.0142 |
| 0.14 | 0.0436 | 0.0214 | 0.0183 |
| 0.16 | 0.0545 | 0.0281 | 0.0224 |
| 0.18 | 0.0654 | 0.0354 | 0.0266 |
| 0.20 | 0.0755 | 0.0432 | 0.0305 |
| 0.22 | 0.0843 | 0.0511 | 0.0341 |
| 0.24 | 0.0912 | 0.0590 | 0.0373 |

Its rises and masses are found in the same way. A rise that is smaller than the fit's miss gives only a rough mass.

| Along | Rise (meV) | Mass (mₑ) |
| --- | --- | --- |
| [−1 −2 0] | 4.00 | 1.5 |
| (−0.78, 0.62, 0.01) | 1.60 | 3.8 |
| [0 −1 2] | 1.80 | 3.4 |

### Effective masses

The mass that counts for conduction averages over every valley and band that the carriers occupy. With one time τ between collisions, σ = ne²τ/m, so the calculated σ/τ and n give the tensor 1/m without any knowledge of τ.

For holes at 300 K, BoltzTraP2 returned these densities and conductivities, with σ/τ in 10¹⁶ S/(m s):

| Fermi level into the band (eV) | Holes per cm³ | xx | xy | xz | yy | yz | zz |
| --- | --- | --- | --- | --- | --- | --- | --- |
| −0.280 | 1.26×10¹⁶ | 0.0050 | −0.0066 | 0.0000 | 0.0103 | −0.0001 | 0.0008 |
| −0.260 | 2.73×10¹⁶ | 0.0109 | −0.0142 | 0.0000 | 0.0223 | −0.0002 | 0.0017 |
| −0.240 | 5.92×10¹⁶ | 0.0237 | −0.0308 | −0.0001 | 0.0482 | −0.0005 | 0.0037 |
| −0.220 | 1.28×10¹⁷ | 0.0514 | −0.0669 | −0.0001 | 0.1045 | −0.0011 | 0.0079 |
| −0.200 | 2.78×10¹⁷ | 0.1113 | −0.1449 | −0.0003 | 0.2266 | −0.0023 | 0.0172 |
| −0.180 | 6.02×10¹⁷ | 0.2413 | −0.3140 | −0.0007 | 0.4910 | −0.0050 | 0.0372 |
| −0.160 | 1.30×10¹⁸ | 0.5227 | −0.6802 | −0.0014 | 1.0636 | −0.0109 | 0.0806 |
| −0.140 | 2.83×10¹⁸ | 1.1314 | −1.4723 | −0.0031 | 2.3022 | −0.0236 | 0.1743 |
| −0.120 | 6.11×10¹⁸ | 2.4451 | −3.1814 | −0.0067 | 4.9748 | −0.0509 | 0.3761 |
| −0.100 | 1.32×10¹⁹ | 5.2664 | −6.8502 | −0.0144 | 10.7116 | −0.1095 | 0.8073 |
| −0.080 | 2.82×10¹⁹ | 11.2603 | −14.6371 | −0.0307 | 22.8885 | −0.2333 | 1.7138 |
| −0.060 | 5.98×10¹⁹ | 23.7115 | −30.7796 | −0.0645 | 48.1334 | −0.4878 | 3.5555 |

Between those rows, the 1.0×10¹⁷ holes per cm³ of a net doping of 10¹⁷ have this σ/τ, in the same unit:

```
    0.040063    -0.052140    -0.000110
   -0.052140     0.081531    -0.000836
   -0.000110    -0.000836     0.006180
```

Dividing by ne²/mₑ = 0.2818, also in that unit, gives 1/m in 1/mₑ:

```
    0.14217    -0.18503    -0.00039
   -0.18503     0.28933    -0.00297
   -0.00039    -0.00297     0.02193
```

Its principal masses are 2.4 along [−1 1 0], over 30 along (−0.27, −0.17, 0.95) and over 30 along [2 1 1]. The conductivity mass of grains side by side is their harmonic mean, 6.62 mₑ. The Fermi level lies 0.226 eV from the edge, inside the gap, where one parabolic band of free electrons would hold 3.94×10¹⁵ per cm³. The density-of-states mass is therefore (1.00×10¹⁷/3.94×10¹⁵)^(2/3) = 8.63 mₑ.

With four different tenths of the k-points left out of the fit, though never the two at the edges, the conductivity mass is 6.652, 6.560, 6.597 and 6.589. Its largest change, 0.056 mₑ, is taken as the error from the sampling.

For electrons at 300 K, BoltzTraP2 returned these densities and conductivities, with σ/τ in 10¹⁶ S/(m s):

| Fermi level into the band (eV) | Electrons per cm³ | xx | xy | xz | yy | yz | zz |
| --- | --- | --- | --- | --- | --- | --- | --- |
| −0.250 | 1.46×10¹⁶ | 0.0084 | 0.0040 | 0.0001 | 0.0103 | 0.0001 | 0.0016 |
| −0.230 | 3.17×10¹⁶ | 0.0181 | 0.0088 | 0.0001 | 0.0223 | 0.0002 | 0.0034 |
| −0.210 | 6.86×10¹⁶ | 0.0393 | 0.0190 | 0.0003 | 0.0482 | 0.0005 | 0.0074 |
| −0.190 | 1.49×10¹⁷ | 0.0853 | 0.0412 | 0.0006 | 0.1046 | 0.0011 | 0.0160 |
| −0.170 | 3.22×10¹⁷ | 0.1848 | 0.0893 | 0.0013 | 0.2266 | 0.0023 | 0.0347 |
| −0.150 | 6.99×10¹⁷ | 0.4003 | 0.1935 | 0.0028 | 0.4908 | 0.0049 | 0.0752 |
| −0.130 | 1.51×10¹⁸ | 0.8664 | 0.4188 | 0.0061 | 1.0623 | 0.0107 | 0.1625 |
| −0.110 | 3.27×10¹⁸ | 1.8726 | 0.9053 | 0.0132 | 2.2957 | 0.0231 | 0.3504 |
| −0.090 | 7.07×10¹⁸ | 4.0338 | 1.9507 | 0.0281 | 4.9433 | 0.0495 | 0.7507 |
| −0.070 | 1.52×10¹⁹ | 8.6273 | 4.1754 | 0.0591 | 10.5651 | 0.1050 | 1.5872 |
| −0.050 | 3.23×10¹⁹ | 18.1825 | 8.8136 | 0.1203 | 22.2338 | 0.2177 | 3.2658 |
| −0.030 | 6.74×10¹⁹ | 37.2246 | 18.1021 | 0.2292 | 45.3975 | 0.4306 | 6.3742 |

Between those rows, the 1.0×10¹⁷ electrons per cm³ of a net doping of 10¹⁷ have this σ/τ, in the same unit:

```
    0.057316     0.027700     0.000405
    0.027700     0.070286     0.000709
    0.000405     0.000709     0.010773
```

Dividing by ne²/mₑ = 0.2818, also in that unit, gives 1/m in 1/mₑ:

```
    0.20340     0.09830     0.00144
    0.09830     0.24942     0.00251
    0.00144     0.00251     0.03823
```

Its principal masses are 3.1 along [1 2 0], 8.0 along (0.78, −0.62, 0.00) and 26 along [0 −1 2]. The conductivity mass of grains side by side is their harmonic mean, 6.11 mₑ. The Fermi level lies 0.200 eV from the edge, inside the gap, where one parabolic band of free electrons would hold 1.08×10¹⁶ per cm³. The density-of-states mass is therefore (1.00×10¹⁷/1.08×10¹⁶)^(2/3) = 4.40 mₑ.

With four different tenths of the k-points left out of the fit, though never the two at the edges, the conductivity mass is 6.111, 6.097, 6.138 and 6.132. Its largest change, 0.029 mₑ, is taken as the error from the sampling. BoltzTraP2's four fits and sums, for both carriers, took 20 s on 4 CPUs (AMD EPYC).

Hotter carriers reach further from the edge, where a band is no longer a parabola and other valleys begin:

| Carriers | T (K) | Lightest | Middle | Heaviest | Conductivity mass | Density-of-states mass |
| --- | --- | --- | --- | --- | --- | --- |
| holes | 300 | 2.41 | over 30 | over 30 | 6.62 | 8.63 |
| holes | 600 | 4.48 | over 30 | over 30 | 11.7 | 7.37 |
| holes | 900 | 7.60 | over 30 | over 30 | 18.7 | 6.98 |
| electrons | 300 | 3.05 | 7.97 | 26.2 | 6.11 | 4.40 |
| electrons | 600 | 5.78 | 14.6 | over 30 | 11.8 | 4.75 |
| electrons | 900 | 8.55 | 21.0 | over 30 | 17.5 | 4.46 |

### Polarons

A carrier in a polar crystal polarises the ions round it, and drags that cloud along. The coupling comes from the gap between the electronic permittivity ε∞ and the static one ε₀, which were calculated with the infrared response:

```
    4.107    -0.014     0.002
   -0.014     4.088     0.000
    0.002     0.000     3.996
```

```
   21.023     0.284     0.073
    0.284    18.380     0.139
    0.073     0.139    15.959
```

For long waves along x, y and z the longitudinal modes are the zeros of ε(ω), and each contributes a part of 1/ε∞ − 1/ε₀, here divided by three for the mean over the directions. The strongest are:

| Wave along | Energy (meV) | Frequency (THz) | Part of 1/ε∞ − 1/ε₀ |
| --- | --- | --- | --- |
| z | 53.1 | 12.83 | 0.0071 |
| z | 111.7 | 27.01 | 0.0067 |
| y | 47.4 | 11.45 | 0.0059 |
| x | 87.8 | 21.23 | 0.0057 |
| z | 76.3 | 18.45 | 0.0055 |
| x | 103.2 | 24.97 | 0.0053 |
| y | 105.5 | 25.51 | 0.0052 |
| x | 53.6 | 12.95 | 0.0051 |
| y | 103.8 | 25.11 | 0.0040 |
| y | 72.6 | 17.56 | 0.0037 |
| y | 90.1 | 21.79 | 0.0037 |
| x | 71.1 | 17.20 | 0.0032 |
| x | 44.6 | 10.80 | 0.0030 |
| z | 81.5 | 19.72 | 0.0028 |
| x | 45.9 | 11.10 | 0.0021 |
| x | 94.8 | 22.92 | 0.0021 |
| x | 66.3 | 16.02 | 0.0021 |
| z | 85.0 | 20.56 | 0.0020 |
| x | 67.8 | 16.40 | 0.0020 |
| y | 71.7 | 17.33 | 0.0020 |
| y | 36.4 | 8.80 | 0.0019 |
| y | 96.6 | 23.37 | 0.0018 |
| y | 49.8 | 12.03 | 0.0018 |
| x | 46.8 | 11.32 | 0.0018 |
| x | 24.3 | 5.87 | 0.0017 |
| z | 42.5 | 10.29 | 0.0017 |
| x | 72.4 | 17.50 | 0.0017 |
| x | 23.9 | 5.79 | 0.0016 |
| z | 98.4 | 23.79 | 0.0015 |
| x | 127.3 | 30.79 | 0.0015 |

All of them add up to 0.1912. They are replaced by the one phonon that a slow carrier would absorb as often, which is 49.0 meV at 300 K.

For holes, with their conductivity mass at 300 K, Fröhlich's coupling is α = (1/ε∞ − 1/ε₀) √(m Ry/ħω) = 0.1912 × √(6.62 × 13.606/0.0490) = 8.20. Feynman's model ties the carrier by a spring to a second particle that stands for the cloud, and chooses its two frequencies v and w, in units of ω, to make the energy least. At 0 K they are 8.00 and 1.37, which binds the polaron by 491 meV. At 300 K the free energy is least for 11.31 and 1.89. The length √(ħ/mω) is 4.8 Å, so the radius is 4.8 × √(3v/(2(v² − w²))) = 1.8 Å. That is under 5 Å, no more than a few bonds, so the continuum fails: its binding isn't to be believed, and its mass and mobility aren't given. Such a carrier is likely to trap itself on one site and move by hopping.

For electrons, with their conductivity mass at 300 K, Fröhlich's coupling is α = (1/ε∞ − 1/ε₀) √(m Ry/ħω) = 0.1912 × √(6.11 × 13.606/0.0490) = 7.88. Feynman's model ties the carrier by a spring to a second particle that stands for the cloud, and chooses its two frequencies v and w, in units of ω, to make the energy least. At 0 K they are 7.34 and 1.42, which binds the polaron by 465 meV. At 300 K the free energy is least for 10.67 and 1.96. The length √(ħ/mω) is 5.0 Å, so the radius is 5.0 × √(3v/(2(v² − w²))) = 1.9 Å. That is under 5 Å, no more than a few bonds, so the continuum fails: its binding isn't to be believed, and its mass and mobility aren't given. Such a carrier is likely to trap itself on one site and move by hopping.

| Carriers | T (K) | Phonon (meV) | α | v | w | Radius (Å) |
| --- | --- | --- | --- | --- | --- | --- |
| holes | 300 | 49.0 | 8.20 | 11.31 | 1.89 | 1.8 |
| holes | 600 | 52.2 | 7.94 | 13.55 | 3.87 | 1.6 |
| holes | 900 | 52.8 | 7.90 | 16.69 | 6.36 | 1.5 |
| electrons | 300 | 49.0 | 7.88 | 10.67 | 1.96 | 1.9 |
| electrons | 600 | 52.2 | 7.63 | 13.03 | 3.99 | 1.7 |
| electrons | 900 | 52.8 | 7.59 | 16.21 | 6.52 | 1.6 |

The model takes one round, parabolic band, with its mass at 300 K in every row, and one phonon, and leaves out the short-range pull of the lattice, which can trap a carrier even where the radius is large.

### The undoped crystal, and its dopants

A band holds carriers as N = 2(m kT/2πħ²)^(3/2) levels at its edge would, with m the density-of-states mass above. Heat then excites nᵢ = √(N_c N_v) exp(−E_g/2kT) of each kind. The gap is 2.688 + 2.073 = 4.761 eV, with the correction from the dielectric-dependent hybrid of r²SCAN, and is kept at its value for atoms at rest. Hybrids differ in how much exact exchange they mix in, and so in the gap. In the calculation of this polymorph's optics, HSE06 widens it by 3.715 − 2.687 = 1.028 eV. That would multiply nᵢ at 300 K by exp((2.073 − 1.028) eV/2kT), which is about 6.0×10⁸, and shows how uncertain nᵢ is.

| T (K) | N_c (per cm³) | N_v (per cm³) | E_g/2kT | nᵢ (per cm³) | Fermi level above the valence top (eV) |
| --- | --- | --- | --- | --- | --- |
| 300 | 2.31×10²⁰ | 6.37×10²⁰ | 92.08 | 3.94×10⁻²⁰ | 2.393 |
| 600 | 7.35×10²⁰ | 1.42×10²¹ | 46.04 | 10.3 | 2.397 |
| 900 | 1.23×10²¹ | 2.40×10²¹ | 30.69 | 8.05×10⁷ | 2.406 |

A singly charged acceptor that kept the band's shape would hold one of its holes as a hydrogen atom does. With the mean static permittivity of 18.45, it is bound by 13.606 eV × 6.62/18.45² = 264 meV, at a radius of 0.529 Å × 18.45/6.62 = 1.5 Å. That is under 5 Å, too small for this picture, so the real level depends on the dopant and is likely to be deep.

A singly charged donor that kept the band's shape would hold one of its electrons as a hydrogen atom does. With the mean static permittivity of 18.45, it is bound by 13.606 eV × 6.11/18.45² = 244 meV, at a radius of 0.529 Å × 18.45/6.11 = 1.6 Å. That is under 5 Å, too small for this picture, so the real level depends on the dopant and is likely to be deep.

### Limits

A mass's error bar is its largest change when a tenth of the k-points is left out of the fit. That covers the sampling alone, and not the functional or the model. No Boltzmann mobility is given for holes. The holes' conductivity mass is over 3 electron masses, so they would go only about an atomic spacing between collisions, and band transport doesn't describe them. No Boltzmann mobility is given for electrons. The electrons' conductivity mass is over 3 electron masses, so they would go only about an atomic spacing between collisions, and band transport doesn't describe them. Whether the crystal can be doped is a question for its defects.
